# The statistical mechanics of Mg5V4SeS12

The nominal charges in Mg5V4SeS12 are Mg +2, V +4, Se -2 and S -2. This works out the orderings within each of its polymorphs, which polymorph is lowest at each temperature, and whether it would split into other compounds. These energies come from a learned interatomic potential, not from DFT, and are for static structures at zero pressure. Heights are in meV per atom above the lowest state that the search found. A structure is given by its space group, its conventional cell in Å and degrees, and one atom of each site, with its Wyckoff position and fractional coordinates. Wave vectors and meshes refer to the primitive cell that was calculated, which isn't always the one printed. An atom's neighbours are those within 1.2 times the distance of its nearest, with each distance scaled by the two atoms' covalent radii, and any within the sum of those radii.

## Exchanges

The energy in eV to exchange two atoms and relax, from the cheapest to the dearest exchange tried:
In S1, in a cell of 44 atoms: Mg with V, 1.31 to 2.51; S with Se, 0.18 to 0.31.
In S2, in a cell of 44 atoms: Mg with V, 1.20 to 2.44; S with Se, 0.17 to 0.27.
In S3, in a cell of 44 atoms: Mg with V, 1.03 to 2.58; S with Se, 0.17 to 0.29.

## Framework F1

Framework F1 was taken from state S1. In its cell of 44 atoms, S and Se share sites, which gives 325 arrangements. With the shared sites taken as alike it has space group P1, and 2 symmetry operations map the cell on itself. Symmetry leaves 169 distinct ones, and all were relaxed.

At 300 K, kT = 0.02585 eV. For F1, the 10 largest terms g exp(−ΔE/kT), with ΔE in eV for the cell of 44 atoms above its lowest ordering, and g the number of arrangements that an ordering stands for:
1 × exp(−0.0000/0.02585) = 1
2 × exp(−0.1679/0.02585) = 0.003023
1 × exp(−0.1509/0.02585) = 0.002915
2 × exp(−0.1785/0.02585) = 0.002006
2 × exp(−0.1901/0.02585) = 0.00128
2 × exp(−0.1925/0.02585) = 0.001165
2 × exp(−0.2010/0.02585) = 0.0008405
2 × exp(−0.2028/0.02585) = 0.0007825
2 × exp(−0.2262/0.02585) = 0.0003175
2 × exp(−0.2338/0.02585) = 0.0002361
The other 159 orderings add 0.001095.
Z = 1.014, so F = −kT ln Z = -0.0004 eV for the cell, or -0.01 meV/atom. The mean ΔE is 0.0025 eV, so S = ln Z + ⟨ΔE⟩/kT = 0.014 + 0.096 = 0.109 k for the cell, against ln 325 = 5.784 k for a random arrangement.

At 900 K, kT = 0.07756 eV. For F1, the 10 largest terms g exp(−ΔE/kT), with ΔE in eV for the cell of 44 atoms above its lowest ordering, and g the number of arrangements that an ordering stands for:
1 × exp(−0.0000/0.07756) = 1
2 × exp(−0.1679/0.07756) = 0.2295
2 × exp(−0.1785/0.07756) = 0.2002
2 × exp(−0.1901/0.07756) = 0.1723
2 × exp(−0.1925/0.07756) = 0.167
2 × exp(−0.2010/0.07756) = 0.1498
2 × exp(−0.2028/0.07756) = 0.1463
1 × exp(−0.1509/0.07756) = 0.1429
2 × exp(−0.2262/0.07756) = 0.1083
2 × exp(−0.2338/0.07756) = 0.09811
The other 159 orderings add 1.636.
Z = 4.05, so F = −kT ln Z = -0.1085 eV for the cell, or -2.47 meV/atom. The mean ΔE is 0.2028 eV, so S = ln Z + ⟨ΔE⟩/kT = 1.399 + 2.615 = 4.014 k for the cell, against ln 325 = 5.784 k for a random arrangement.

For F1 against temperature: the mean energy and the free energy of the arrangements (meV/atom above the lowest state, without vibrations), their entropy and heat capacity (k per atom), the lowest ordering's share, and the Warren–Cowley parameters of nearest shared sites (S-Se), which are negative where unlike neighbours are commoner than by chance. Where the atoms' sizes differ much, that shell can miss the longer bonds, and since the parameters are normalised by the overall composition they can then pass their usual bounds. An ordering's symmetry copies count as arrangements here. A random arrangement's entropy is 0.131 k per atom.
100 K: E 0.0, F 0.0, S 0.000, C 0.000, lowest 100%, α -2.52
200 K: E 0.0, F 0.0, S 0.000, C 0.001, lowest 100%, α -2.52
300 K: E +0.1, F 0.0, S 0.002, C 0.016, lowest 99%, α -2.50
450 K: E +0.6, F -0.1, S 0.020, C 0.079, lowest 86%, α -2.29
600 K: E +2.0, F -0.6, S 0.049, C 0.116, lowest 61%, α -1.90
750 K: E +3.4, F -1.4, S 0.074, C 0.104, lowest 39%, α -1.51
900 K: E +4.6, F -2.5, S 0.091, C 0.081, lowest 25%, α -1.23
1050 K: E +5.5, F -3.7, S 0.102, C 0.062, lowest 16%, α -1.02
1200 K: E +6.2, F -5.1, S 0.109, C 0.048, lowest 11%, α -0.88
1500 K: E +7.2, F -8.0, S 0.118, C 0.030, lowest 6.5%, α -0.67
1800 K: E +7.8, F -11.2, S 0.122, C 0.020, lowest 4.2%, α -0.55

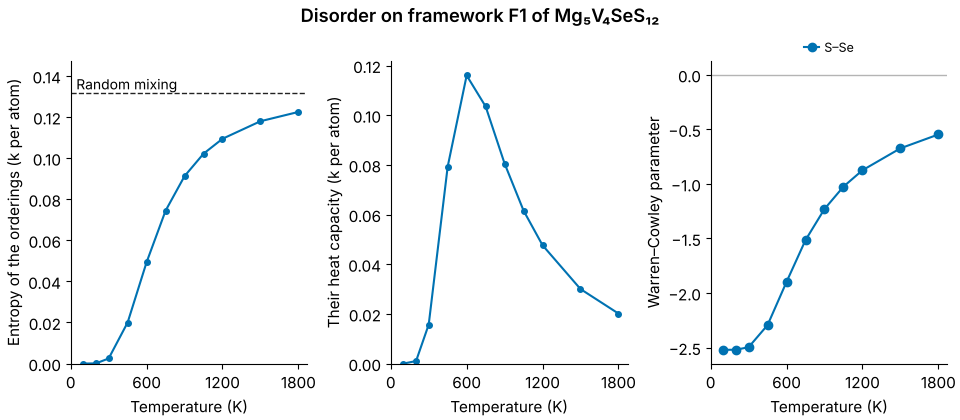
The orderings of framework F1 in equilibrium, without vibrations. Their entropy is 0.002 k per atom at 300 K and 0.091 at 900 K, against 0.131 for random mixing. A negative Warren–Cowley parameter means that unlike neighbours are commoner than by chance.

The lowest ordering of F1:
P1; a 6.634, b 6.648, c 11.478, α 98.6, β 97.1, γ 119.7
Mg 0.738 0.376 0.717
Mg 0.171 0.035 0.426
Mg 0.783 0.336 0.378
Mg 0.426 0.656 0.313
Mg 0.502 0.730 0.617
V 0.440 0.493 0.987
V 0.857 0.444 0.999
V 0.440 0.934 0.987
V 0.837 0.905 0.995
Se 0.920 0.122 0.681
S 0.274 0.153 0.086
S 0.786 0.683 0.139
S 0.789 0.174 0.132
S 0.496 0.704 0.839
S 0.012 0.225 0.889
S 0.011 0.724 0.877
S 0.383 0.257 0.273
S 0.549 0.402 0.537
S 0.796 0.001 0.426
S 0.276 0.667 0.111
S 0.487 0.205 0.860
S 0.185 0.687 0.455
Mg has 4 or 5 Se/S at 2.35–2.89 Å; V has 6 S at 2.29–2.51 Å; S–S contacts of 2.07 Å; Se–S contacts of 2.30 Å; V–V contacts of 2.68–2.73 Å.
Volume 19.24 Å³/atom. Energy 0.0 meV/atom.

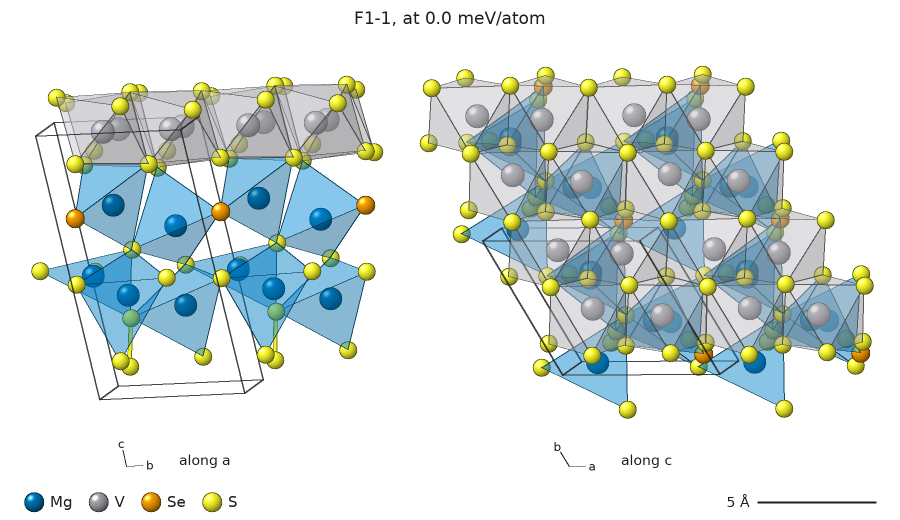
F1-1, at 0.0 meV/atom, seen along a (left) and along c (right), with its conventional cell outlined. Polyhedra are drawn round Mg and V.

The special quasirandom structure of F1, relaxed:
P1; a 6.665, b 11.503, c 12.428, α 63.4, β 87.9, γ 89.9
Mg 0.210 0.458 0.717
Mg 0.881 0.717 0.431
Mg 0.362 0.583 0.381
Mg 0.381 0.963 0.302
Mg 0.367 0.813 0.585
Mg 0.708 0.959 0.717
Mg 0.380 0.217 0.430
Mg 0.861 0.086 0.380
Mg 0.884 0.463 0.305
Mg 0.859 0.308 0.597
V 0.974 0.527 0.989
V 0.146 0.298 0.001
V 0.194 0.757 0.987
V 0.365 0.529 0.997
V 0.473 0.033 0.987
V 0.647 0.804 0.001
V 0.696 0.254 0.987
V 0.868 0.035 0.996
Se 0.184 0.690 0.828
Se 0.674 0.663 0.891
S 0.165 0.897 0.088
S 0.657 0.882 0.142
S 0.414 0.629 0.128
S 0.932 0.920 0.878
S 0.176 0.799 0.274
S 0.183 0.254 0.704
S 0.203 0.653 0.538
S 0.166 0.385 0.433
S 0.411 0.146 0.107
S 0.921 0.429 0.860
S 0.203 0.023 0.449
S 0.665 0.395 0.088
S 0.157 0.377 0.144
S 0.913 0.128 0.131
S 0.686 0.184 0.839
S 0.173 0.163 0.893
S 0.432 0.416 0.878
S 0.676 0.300 0.275
S 0.689 0.763 0.691
S 0.701 0.155 0.538
S 0.668 0.889 0.424
S 0.910 0.645 0.107
S 0.421 0.933 0.859
S 0.703 0.522 0.453
Mg has 4 or 5 Se/S at 2.35–2.92 Å (uncounted ones from 2.95); V has 6 Se/S at 2.30–2.55 Å; S–S contacts of 2.07–2.09 Å; Se–S contacts of 2.22 Å; V–V contacts of 2.61–2.82 Å.
Volume 19.35 Å³/atom. Energy +11.5 meV/atom.

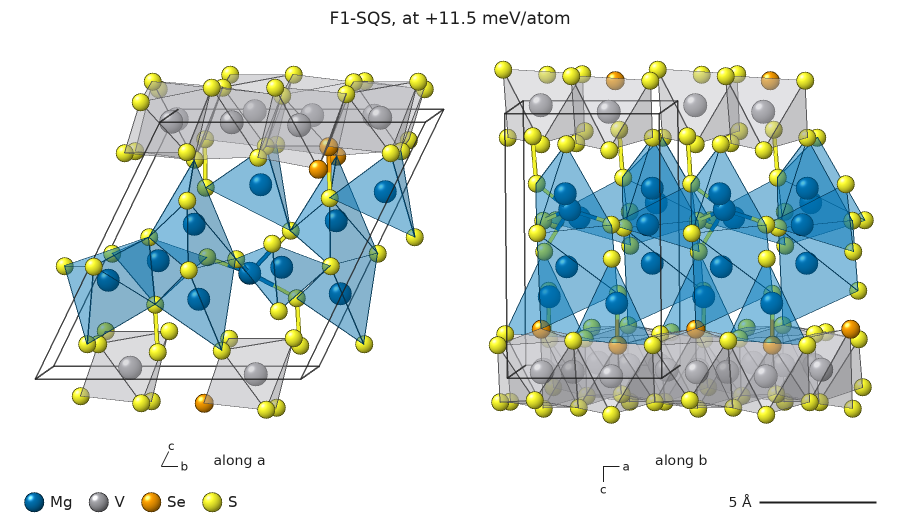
F1-SQS, at +11.5 meV/atom, seen along a (left) and along b (right), with its conventional cell outlined. Polyhedra are drawn round Mg and V where four to nine neighbours enclose it.

## Framework F2

Framework F2 was taken from state S2. In its cell of 44 atoms, S and Se share sites, which gives 325 arrangements. With the shared sites taken as alike it has space group P1, and 2 symmetry operations map the cell on itself. Symmetry leaves 169 distinct ones, and all were relaxed.

At 300 K, kT = 0.02585 eV. For F2, the 10 largest terms g exp(−ΔE/kT), with ΔE in eV for the cell of 44 atoms above its lowest ordering, and g the number of arrangements that an ordering stands for:
1 × exp(−0.0000/0.02585) = 1
2 × exp(−0.1403/0.02585) = 0.008802
2 × exp(−0.1422/0.02585) = 0.00818
2 × exp(−0.1580/0.02585) = 0.004425
2 × exp(−0.1679/0.02585) = 0.003028
2 × exp(−0.1753/0.02585) = 0.002275
2 × exp(−0.1815/0.02585) = 0.001789
2 × exp(−0.1891/0.02585) = 0.001333
2 × exp(−0.1915/0.02585) = 0.001214
2 × exp(−0.1921/0.02585) = 0.001183
The other 159 orderings add 0.00263.
Z = 1.035, so F = −kT ln Z = -0.0009 eV for the cell, or -0.02 meV/atom. The mean ΔE is 0.0055 eV, so S = ln Z + ⟨ΔE⟩/kT = 0.034 + 0.212 = 0.246 k for the cell, against ln 325 = 5.784 k for a random arrangement.

At 900 K, kT = 0.07756 eV. For F2, the 10 largest terms g exp(−ΔE/kT), with ΔE in eV for the cell of 44 atoms above its lowest ordering, and g the number of arrangements that an ordering stands for:
1 × exp(−0.0000/0.07756) = 1
2 × exp(−0.1403/0.07756) = 0.3277
2 × exp(−0.1422/0.07756) = 0.3199
2 × exp(−0.1580/0.07756) = 0.2606
2 × exp(−0.1679/0.07756) = 0.2296
2 × exp(−0.1753/0.07756) = 0.2088
2 × exp(−0.1815/0.07756) = 0.1927
2 × exp(−0.1891/0.07756) = 0.1747
2 × exp(−0.1915/0.07756) = 0.1693
2 × exp(−0.1921/0.07756) = 0.1679
The other 159 orderings add 2.524.
Z = 5.575, so F = −kT ln Z = -0.1333 eV for the cell, or -3.03 meV/atom. The mean ΔE is 0.2054 eV, so S = ln Z + ⟨ΔE⟩/kT = 1.718 + 2.648 = 4.366 k for the cell, against ln 325 = 5.784 k for a random arrangement.

For F2 against temperature: the mean energy and the free energy of the arrangements (meV/atom above the lowest state, without vibrations), their entropy and heat capacity (k per atom), the lowest ordering's share, and the Warren–Cowley parameters of nearest shared sites (S-Se), which are negative where unlike neighbours are commoner than by chance. Where the atoms' sizes differ much, that shell can miss the longer bonds, and since the parameters are normalised by the overall composition they can then pass their usual bounds. An ordering's symmetry copies count as arrangements here. A random arrangement's entropy is 0.131 k per atom.
100 K: E +1.0, F +1.0, S 0.000, C 0.000, lowest 100%, α -2.52
200 K: E +1.0, F +1.0, S 0.000, C 0.003, lowest 100%, α -2.52
300 K: E +1.1, F +1.0, S 0.006, C 0.030, lowest 97%, α -2.47
450 K: E +2.0, F +0.7, S 0.032, C 0.099, lowest 76%, α -2.19
600 K: E +3.4, F +0.1, S 0.063, C 0.110, lowest 48%, α -1.77
750 K: E +4.7, F -0.8, S 0.085, C 0.087, lowest 29%, α -1.42
900 K: E +5.7, F -2.0, S 0.099, C 0.065, lowest 18%, α -1.17
1050 K: E +6.4, F -3.4, S 0.108, C 0.049, lowest 12%, α -0.99
1200 K: E +6.9, F -4.8, S 0.114, C 0.038, lowest 8.4%, α -0.86
1500 K: E +7.7, F -7.9, S 0.121, C 0.024, lowest 4.9%, α -0.68
1800 K: E +8.2, F -11.0, S 0.124, C 0.016, lowest 3.3%, α -0.56

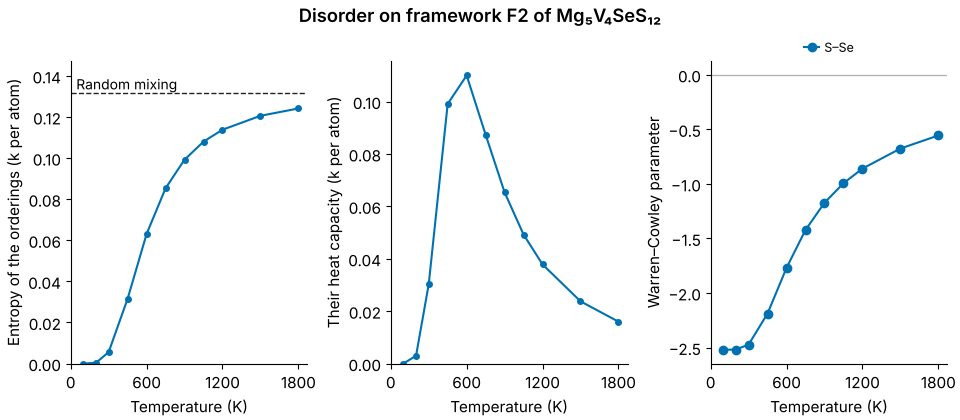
The orderings of framework F2 in equilibrium, without vibrations. Their entropy is 0.006 k per atom at 300 K and 0.099 at 900 K, against 0.131 for random mixing. A negative Warren–Cowley parameter means that unlike neighbours are commoner than by chance.

The lowest ordering of F2:
P1; a 6.671, b 6.681, c 11.336, α 81.8, β 76.6, γ 60.4
Mg 0.964 0.672 0.727
Mg 0.767 0.851 0.396
Mg 0.485 0.501 0.327
Mg 0.080 0.174 0.416
Mg 0.593 0.258 0.617
V 0.466 0.072 0.007
V 0.914 0.608 0.012
V 0.432 0.509 0.999
V 0.869 0.065 0.001
Se 0.208 0.238 0.701
S 0.219 0.885 0.098
S 0.698 0.896 0.154
S 0.714 0.390 0.123
S 0.642 0.234 0.852
S 0.123 0.241 0.905
S 0.140 0.747 0.874
S 0.139 0.867 0.286
S 0.952 0.909 0.552
S 0.407 0.209 0.437
S 0.208 0.381 0.139
S 0.626 0.739 0.886
S 0.705 0.520 0.465
Mg has 4 or 5 Se/S at 2.35–2.83 Å; V has 6 S at 2.29–2.52 Å; S–S contacts of 2.07 Å; Se–S contacts of 2.25 Å; V–V contacts of 2.65–2.80 Å.
Volume 19.41 Å³/atom. Energy +1.0 meV/atom.

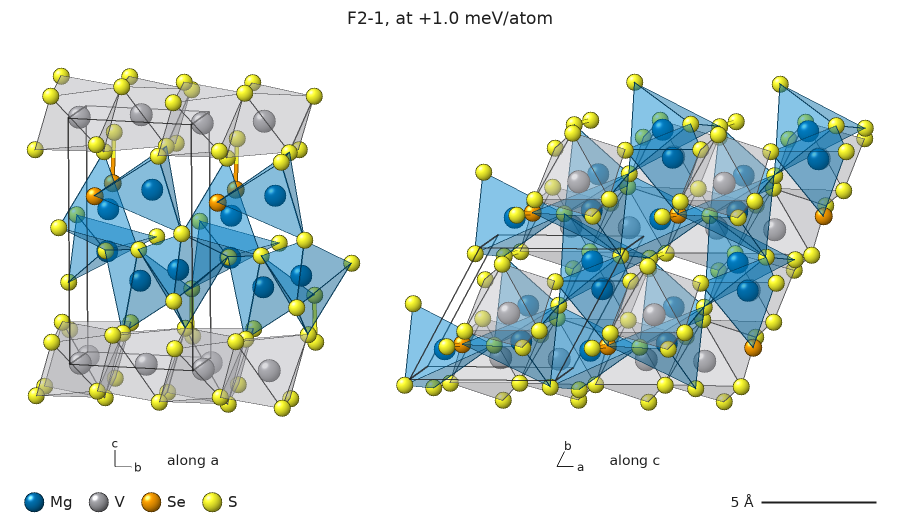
F2-1, at +1.0 meV/atom, seen along a (left) and along c (right), with its conventional cell outlined. Polyhedra are drawn round Mg and V.

The special quasirandom structure of F2, relaxed:
P1; a 6.685, b 11.641, c 12.321, α 116.3, β 93.8, γ 90.4
Mg 0.657 0.693 0.724
Mg 0.387 0.617 0.390
Mg 0.900 0.408 0.322
Mg 0.378 0.312 0.443
Mg 0.004 0.436 0.616
Mg 0.158 0.192 0.725
Mg 0.873 0.123 0.398
Mg 0.397 0.916 0.338
Mg 0.873 0.796 0.428
Mg 0.509 0.930 0.618
V 0.509 0.038 0.002
V 0.227 0.309 0.007
V 0.182 0.753 0.992
V 0.905 0.029 0.995
V 0.008 0.537 0.003
V 0.738 0.813 0.007
V 0.690 0.252 0.994
V 0.403 0.527 0.996
Se 0.482 0.759 0.126
Se 0.214 0.084 0.292
S 0.715 0.490 0.096
S 0.227 0.523 0.151
S 0.977 0.254 0.118
S 0.183 0.541 0.847
S 0.697 0.573 0.902
S 0.952 0.808 0.864
S 0.718 0.574 0.284
S 0.678 0.480 0.712
S 0.672 0.725 0.551
S 0.729 0.326 0.439
S 0.474 0.258 0.133
S 0.442 0.811 0.885
S 0.190 0.498 0.471
S 0.216 0.991 0.092
S 0.728 0.025 0.150
S 0.684 0.040 0.846
S 0.198 0.071 0.899
S 0.451 0.307 0.868
S 0.180 0.979 0.710
S 0.169 0.233 0.556
S 0.227 0.819 0.440
S 0.974 0.759 0.133
S 0.938 0.311 0.883
S 0.697 0.994 0.476
Mg has 4 or 5 Se/S at 2.34–2.84 Å; V has 6 Se/S at 2.28–2.57 Å; S–S contacts of 2.08–2.09 Å; Se–S contacts of 2.21 Å; V–V contacts of 2.65–2.85 Å.
Volume 19.48 Å³/atom. Energy +10.8 meV/atom.

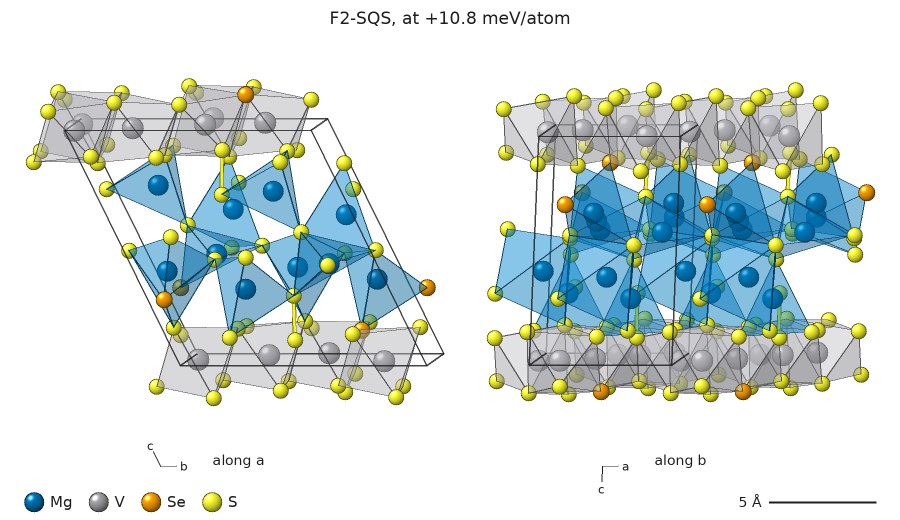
F2-SQS, at +10.8 meV/atom, seen along a (left) and along b (right), with its conventional cell outlined. Polyhedra are drawn round Mg and V.

## Framework F3

Framework F3 was taken from state S3. In its cell of 44 atoms, S and Se share sites, which gives 325 arrangements. With the shared sites taken as alike it has space group P1, and 1 symmetry operations map the cell on itself. Symmetry leaves 325 distinct ones, and all were relaxed.

At 300 K, kT = 0.02585 eV. For F3, the 10 largest terms g exp(−ΔE/kT), with ΔE in eV for the cell of 44 atoms above its lowest ordering, and g the number of arrangements that an ordering stands for:
1 × exp(−0.0000/0.02585) = 1
1 × exp(−0.0042/0.02585) = 0.8493
1 × exp(−0.0144/0.02585) = 0.5732
1 × exp(−0.0341/0.02585) = 0.2669
1 × exp(−0.0451/0.02585) = 0.175
1 × exp(−0.0579/0.02585) = 0.1063
1 × exp(−0.0661/0.02585) = 0.07758
1 × exp(−0.0743/0.02585) = 0.05643
1 × exp(−0.0757/0.02585) = 0.05353
1 × exp(−0.0791/0.02585) = 0.04688
The other 315 orderings add 0.2738.
Z = 3.479, so F = −kT ln Z = -0.0322 eV for the cell, or -0.73 meV/atom. The mean ΔE is 0.0240 eV, so S = ln Z + ⟨ΔE⟩/kT = 1.247 + 0.927 = 2.174 k for the cell, against ln 325 = 5.784 k for a random arrangement.

At 900 K, kT = 0.07756 eV. For F3, the 10 largest terms g exp(−ΔE/kT), with ΔE in eV for the cell of 44 atoms above its lowest ordering, and g the number of arrangements that an ordering stands for:
1 × exp(−0.0000/0.07756) = 1
1 × exp(−0.0042/0.07756) = 0.947
1 × exp(−0.0144/0.07756) = 0.8307
1 × exp(−0.0341/0.07756) = 0.6439
1 × exp(−0.0451/0.07756) = 0.5594
1 × exp(−0.0579/0.07756) = 0.4737
1 × exp(−0.0661/0.07756) = 0.4265
1 × exp(−0.0743/0.07756) = 0.3836
1 × exp(−0.0757/0.07756) = 0.3769
1 × exp(−0.0791/0.07756) = 0.3606
The other 315 orderings add 10.71.
Z = 16.71, so F = −kT ln Z = -0.2184 eV for the cell, or -4.96 meV/atom. The mean ΔE is 0.1367 eV, so S = ln Z + ⟨ΔE⟩/kT = 2.816 + 1.762 = 4.579 k for the cell, against ln 325 = 5.784 k for a random arrangement.

For F3 against temperature: the mean energy and the free energy of the arrangements (meV/atom above the lowest state, without vibrations), their entropy and heat capacity (k per atom), the lowest ordering's share, and the Warren–Cowley parameters of nearest shared sites (S-Se), which are negative where unlike neighbours are commoner than by chance. Where the atoms' sizes differ much, that shell can miss the longer bonds, and since the parameters are normalised by the overall composition they can then pass their usual bounds. An ordering's symmetry copies count as arrangements here. A random arrangement's entropy is 0.131 k per atom.
100 K: E +1.1, F +0.9, S 0.023, C 0.012, lowest 55%, α -2.13
200 K: E +1.3, F +0.6, S 0.035, C 0.027, lowest 39%, α -1.72
300 K: E +1.6, F +0.3, S 0.049, C 0.042, lowest 29%, α -1.54
450 K: E +2.2, F -0.5, S 0.069, C 0.053, lowest 18%, α -1.41
600 K: E +2.9, F -1.5, S 0.085, C 0.053, lowest 12%, α -1.29
750 K: E +3.5, F -2.7, S 0.096, C 0.048, lowest 8.2%, α -1.17
900 K: E +4.1, F -4.0, S 0.104, C 0.041, lowest 6.0%, α -1.04
1050 K: E +4.6, F -5.3, S 0.110, C 0.035, lowest 4.6%, α -0.94
1200 K: E +5.0, F -6.8, S 0.114, C 0.029, lowest 3.6%, α -0.84
1500 K: E +5.7, F -9.8, S 0.120, C 0.021, lowest 2.5%, α -0.70
1800 K: E +6.1, F -13.0, S 0.123, C 0.016, lowest 1.9%, α -0.59

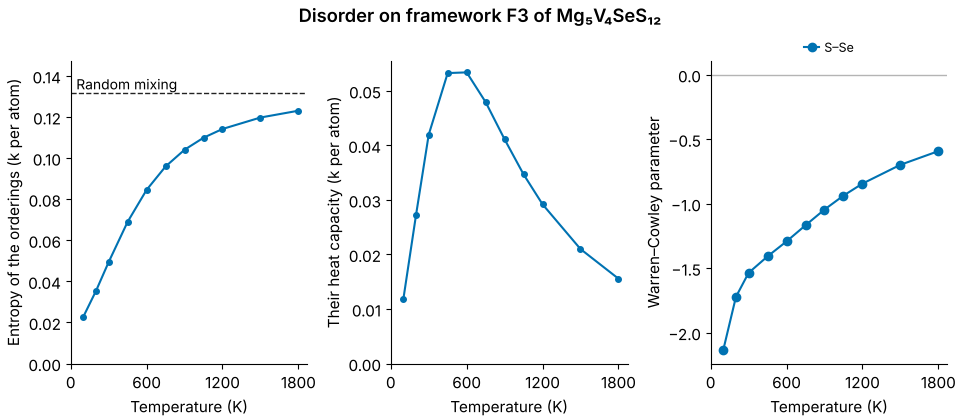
The orderings of framework F3 in equilibrium, without vibrations. Their entropy is 0.049 k per atom at 300 K and 0.104 at 900 K, against 0.131 for random mixing. A negative Warren–Cowley parameter means that unlike neighbours are commoner than by chance.

The lowest ordering of F3:
P1; a 6.641, b 6.644, c 21.533, α 83.4, β 82.0, γ 60.2
Mg 0.180 0.684 0.766
Mg 0.530 0.100 0.687
Mg 0.943 0.307 0.647
Mg 0.480 0.023 0.858
Mg 0.876 0.275 0.821
Mg 0.878 0.714 0.319
Mg 0.181 0.090 0.217
Mg 0.466 0.480 0.156
Mg 0.858 0.793 0.165
Mg 0.512 0.349 0.311
V 0.467 0.039 0.018
V 0.042 0.445 0.014
V 0.555 0.465 0.011
V 0.594 0.896 0.495
V 0.040 0.908 0.495
V 0.638 0.304 0.492
V 0.082 0.313 0.488
V 0.027 0.048 0.018
Se 0.557 0.694 0.700
Se 0.472 0.737 0.337
S 0.228 0.007 0.562
S 0.729 0.015 0.571
S 0.733 0.513 0.554
S 0.373 0.842 0.952
S 0.872 0.849 0.965
S 0.893 0.340 0.939
S 0.239 0.506 0.544
S 0.888 0.905 0.867
S 0.232 0.294 0.782
S 0.873 0.063 0.729
S 0.210 0.461 0.642
S 0.378 0.342 0.943
S 0.667 0.143 0.085
S 0.156 0.160 0.095
S 0.169 0.657 0.075
S 0.947 0.697 0.430
S 0.439 0.703 0.444
S 0.446 0.209 0.422
S 0.835 0.051 0.248
S 0.532 0.663 0.807
S 0.541 0.727 0.213
S 0.672 0.654 0.071
S 0.945 0.196 0.414
S 0.188 0.432 0.245
Mg has 4 or 5 Se/S at 2.40–2.89 Å (uncounted ones from 2.96); V has 6 S at 2.31–2.53 Å; S–S contacts of 2.08–2.09 Å; Se–S contacts of 2.27–2.28 Å; V–V contacts of 2.66–2.89 Å.
Volume 18.53 Å³/atom. Energy +1.0 meV/atom.

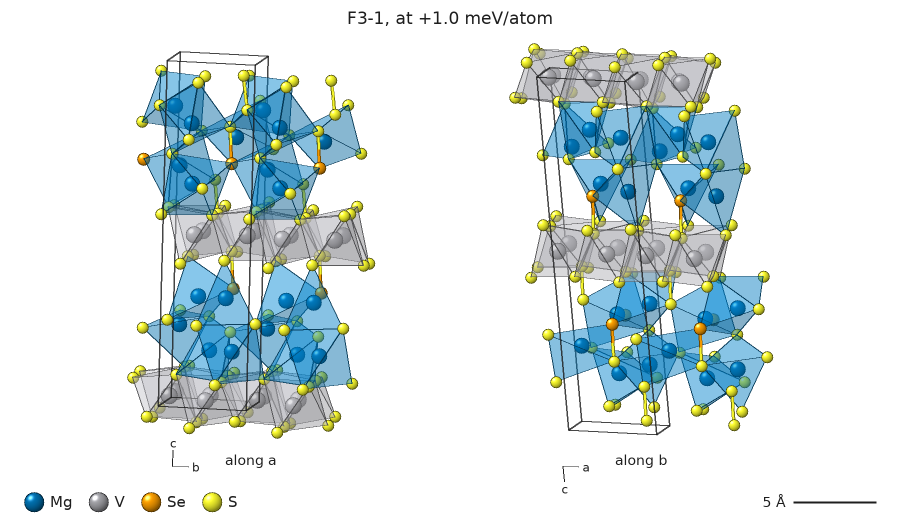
F3-1, at +1.0 meV/atom, seen along a (left) and along b (right), with its conventional cell outlined. Polyhedra are drawn round Mg and V.

The special quasirandom structure of F3, relaxed:
P1; a 6.627, b 6.630, c 21.476, α 82.3, β 83.2, γ 60.2
Mg 0.330 0.793 0.257
Mg 0.915 0.463 0.313
Mg 0.673 0.071 0.353
Mg 0.984 0.528 0.141
Mg 0.726 0.118 0.181
Mg 0.269 0.154 0.680
Mg 0.917 0.823 0.777
Mg 0.540 0.524 0.841
Mg 0.230 0.136 0.831
Mg 0.605 0.498 0.692
V 0.979 0.527 0.980
V 0.572 0.953 0.984
V 0.554 0.438 0.988
V 0.081 0.411 0.505
V 0.074 0.964 0.506
V 0.680 0.369 0.509
V 0.668 0.916 0.513
V 0.970 0.968 0.980
Se 0.118 0.097 0.137
Se 0.781 0.057 0.594
S 0.976 0.773 0.438
S 0.971 0.273 0.429
S 0.469 0.268 0.448
S 0.174 0.624 0.046
S 0.168 0.124 0.032
S 0.674 0.104 0.059
S 0.476 0.763 0.455
S 0.711 0.761 0.221
S 0.938 0.120 0.275
S 0.540 0.785 0.358
S 0.673 0.620 0.055
S 0.309 0.426 0.298
S 0.877 0.327 0.913
S 0.860 0.837 0.903
S 0.362 0.823 0.922
S 0.282 0.059 0.571
S 0.278 0.566 0.556
S 0.770 0.557 0.580
S 0.935 0.184 0.752
S 0.248 0.539 0.654
S 0.344 0.468 0.198
S 0.284 0.464 0.782
S 0.366 0.322 0.926
S 0.560 0.829 0.753
Mg has 4 to 6 Se/S at 2.40–3.05 Å (uncounted ones from 2.95); V has 6 Se/S at 2.30–2.52 Å; Se–S contacts of 2.22 Å; S–S contacts of 2.08–2.13 Å; V–V contacts of 2.66–2.89 Å.
Volume 18.40 Å³/atom. Energy +6.5 meV/atom.

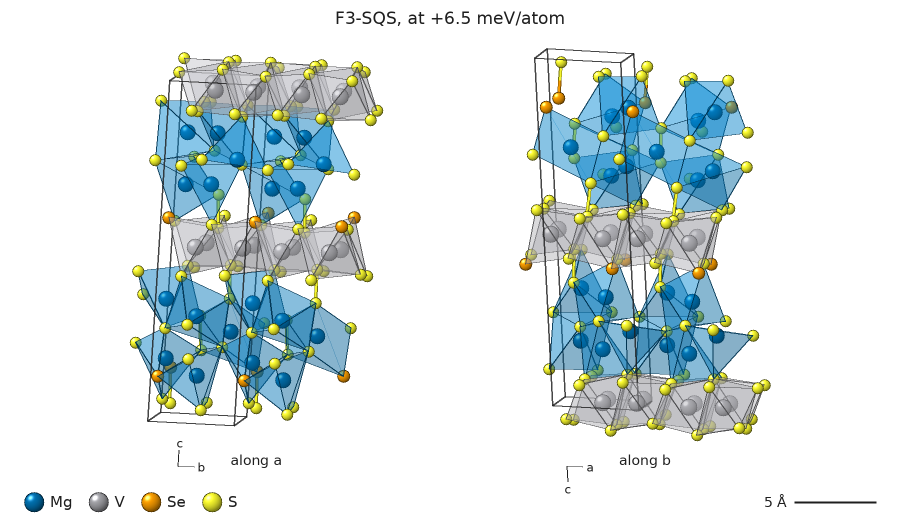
F3-SQS, at +6.5 meV/atom, seen along a (left) and along b (right), with its conventional cell outlined. Polyhedra are drawn round Mg and V.

## Competing phases

107 phases of these elements were relaxed in the same potential. They are known or predicted structures, some with an element swapped. The lowest mixture of them with the composition Mg5V4SeS12, by shares of the atoms, with formation energies in eV per atom:
0.0568 of VS4 (C2/c), -0.6159
0.4545 of MgS (Fm-3m), -1.7400
0.4432 of V5S8 (P312), -1.0942
0.0455 of Se (P3221), 0.0000
The mixture's formation energy is -1.3108 and that of the lowest state of Mg5V4SeS12 is -1.1974 eV per atom, so the crystal lies 113.4 meV/atom above the mixture at 0 K, without zero-point energy. At 0 K in this potential, Mg5V4SeS12 is unstable against decomposition into VS4, MgS, V5S8 and Se. A competing phase that the list lacks would raise that height.

Other phases, with the space group that each started in, its formation energy in eV per atom and its height in meV per atom above that mixture's plane:
MgS2 (Pa-3) -1.186, +6
V7S12 (C2/m) -1.042, +10
Se (P21/c) 0.020, +20
V2S9 (C2/c) -0.549, +20
V2Se9 (C2/c) -0.466, +23
V2Se9 (P-1) -0.466, +23
V5S8 (C2/m) -1.070, +24
V3S5 (P1) -1.043, +26
VS3 (P21/m) -0.717, +28
VS2 (P63/mmc) -0.930, +31
V2S3 (P21/m) -1.102, +32
Mg6SeS5 (C2/m) -1.696, +36
MgS (P63mc) -1.703, +37
MgS (R3m) -1.701, +40
V3S5 (P-1) -1.026, +43
V3S4 (C2/m) -1.164, +44
Mg5SeS4 (I4/mmm) -1.685, +45
V5S8 (P-1) -1.044, +50
VSe4 (C2/c) -0.487, +51
V2S3 (R-3) -1.076, +58
V2S3 (P-31c) -1.076, +58
V2SeS3 (C2/m) -0.885, +60
Se2S (C2) 0.032, +64
VSe5 (Cmcm) -0.380, +68
MgSe2 (Pa-3) -1.056, +72
V3S4 (P63/m) -1.136, +72
MgV4S8 (F-43m) -1.074, +73
V3Se2S4 (P3m1) -0.858, +81
MgV4S8 (R-3m) -1.063, +85
SeS (P1) 0.038, +87
MgV2S4 (Fd-3m) -1.210, +98
MgV2S4 (I41/amd) -1.210, +98
S (Fddd) 0.000, +98
Mg3SeS2 (Cc) -1.626, +98
S (P2/c) 0.002, +100
S (P21) 0.003, +100
VS2 (Cmcm) -0.859, +102
SeS7 (P1) 0.019, +104
SeS2 (P1) 0.039, +104
VSe3 (P21/m) -0.568, +104
S (P212121) 0.007, +105
VS2 (C2) -0.857, +105
V2Se3S (P-6m2) -0.803, +110
V3Se4S2 (P-6m2) -0.805, +112
VS2 (P-1) -0.849, +113
VSe2 (P-3m1) -0.780, +117
VSe3 (P21/m) -0.551, +121
VSe2 (R3m) -0.772, +124
VSe2 (P-6m2) -0.772, +124
Mg2SeS (P-4m2) -1.590, +125
MgV4S8 (R-3m) -1.021, +127
V3Se2S2 (C2/m) -1.052, +129
Mg3Se2S (Cc) -1.562, +145
Mg5Se4S (Immm) -1.556, +145
Mg4Se3S (Pmn21) -1.554, +149
Mg6Se5S (C2/m) -1.550, +150
V5S6 (P-31c) -1.121, +154
Mg4Se3S (R3m) -1.543, +161
MgV2S4 (P-3m1) -1.146, +161
VSe2 (C2221) -0.733, +163
MgSe (Fm-3m) -1.519, +172
V5Se8 (C2/m) -0.858, +176
MgSe (P63mc) -1.508, +183
MgV4Se8 (C2/m) -0.900, +187
V7S8 (C2/m) -1.119, +188
MgSe (F-43m) -1.502, +189
V2Se3 (P-1) -0.874, +201
V7S8 (P-3m1) -1.102, +205
V2Se3 (P21/m) -0.866, +210
MgVS2 (R-3m) -1.357, +210
V2Se3 (R-3) -0.848, +227
V2Se3 (P-31c) -0.848, +227
V3Se4 (C2/m) -0.907, +245
V3Se4 (P63/m) -0.872, +280
VS (Pnma) -1.070, +323
VS (P63/mmc) -1.052, +341
VS (P63/mmc) -1.048, +345
VS (Fm-3m) -0.942, +451
V9S8 (P1) -1.016, +454
V5S4 (I4/m) -1.019, +518
VSe (P63/mmc) -0.818, +527
VSe (Fm-3m) -0.706, +638
V9Se8 (P1) -0.782, +641
V5Se4 (I4/m) -0.766, +728
V2Se (C2/m) -0.567, +1226
V21S8 (I4/m) -0.650, +1324
V3S (P42/nbc) -0.615, +1426
V3S (P42/n) -0.615, +1426
V3S (I-42m) -0.609, +1431
V6S (C2/c) -0.332, +1986
V6S (P-1) -0.329, +1989
V (Im-3m) 0.000, +2688
V (Fm-3m) 0.234, +2923
V (P63/mmc) 0.262, +2951
Mg (P63/mmc) 0.000, +3382
Mg (P63/mmc) 0.007, +3389
Mg (Im-3m) 0.030, +3412
Mg (I4/mmm) 0.030, +3412
Mg15V (P-6m2) 0.075, +3414

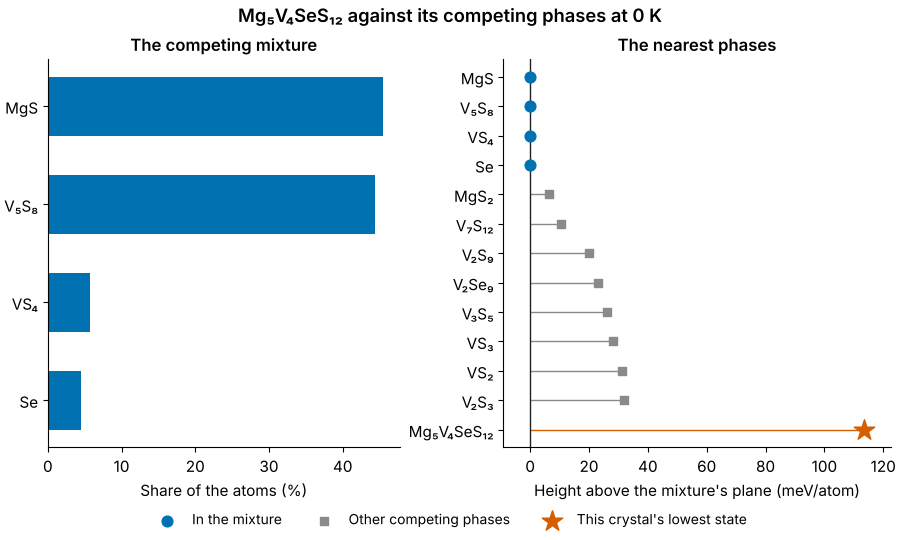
At 0 K the lowest state of Mg5V4SeS12 lies 113.4 meV/atom above the lowest mixture of the competing phases that were tried, which by shares of the atoms is 45% MgS, 44% V5S8, 5.7% VS4 and 4.5% Se. On the right, the lowest form of each nearby phase is set against a plane through the mixture's energies.

## The polymorphs against temperature

A polymorph is one ordered structure, or one framework with all its orderings, and states of nearly the same structure count as one. Its free energy is its static energy, with the free energy of its own orderings if it has any, plus harmonic vibrations, which for a framework are interpolated between those of up to three orderings. The symmetry copies of a framework's lowest ordering don't count as entropy in it, though some may remain where its symmetry wasn't found. Polymorphs don't mix: at each temperature the crystal takes the one of lowest free energy. The harmonic estimate flatters floppy frameworks, above all when hot, and knows nothing of melting. Orderings are worked out for only a few frameworks at most, so any other polymorph has no entropy of mixing, and its free energy is an upper bound.

The polymorphs in order of free energy at 300 K, with the space group (at a tolerance of its own, so it can differ from the other tables') and the volume in Å³/atom of the lowest state, and the energy in meV per atom above the products: static, and then the free energy at 100, 300, 600 and 900 K:
F3, P1, 18.53: +114.4; +111.8, +107.6, +100.1, +98.8 (orderings of one framework)
S7, P1, 19.41: +114.4; +112.6, +109.0, +103.4, +104.6 (orderings of one framework, which takes in F2)
F1, P1, 19.24: +113.4; +112.0, +109.1, +104.4, +105.5 (orderings of one framework)
S9, P1, 18.67: +115.4; +112.9, +109.3, +103.5, +104.4
S15, P1, 18.60: +116.0; +113.5, +109.9, +103.9, +104.7
S14, P1, 18.69: +116.0; +113.6, +110.0, +104.2, +105.1
S12, P1, 18.70: +116.0; +113.6, +110.1, +104.5, +105.6
S19, P1, 18.61: +116.4; +114.1, +110.8, +105.3, +106.6
S30, P1, 18.51: +117.1; +114.6, +111.1, +105.3, +106.1
S26, P1, 19.31: +116.9; +114.9, +111.3, +105.7, +106.9
S43, P1, 18.51: +117.4; +114.8, +111.3, +105.6, +106.5
S32, P1, 18.63: +117.1; +114.7, +111.4, +106.1, +107.3
S84, P1, 18.64: +118.2; +115.5, +111.7, +105.5, +106.0
S18, P1, 19.20: +116.3; +114.9, +112.0, +107.6, +110.0
S113, P1, 18.42: +118.7; +115.9, +112.2, +106.0, +106.5
S674, P1, 18.43: +132.3; +127.3, +122.8, +114.7, +113.0 (vibrations borrowed from the most alike state)
S721, P1, 18.74: +134.4; +128.4, +123.3, +113.9, +110.9 (soft modes, so its free energy is rough)

Would Mg5V4SeS12 split into other compounds? At each temperature in K, its lowest polymorph, that polymorph's free energy in meV per atom above the products', so that it splits where this is positive, and the reaction:
0 (static): S1, +113.4; 4 Mg5V4SeS12 → VS4 + 20 MgS + 3 V5S8 + 4 Se
100: F3, +111.8; 4 Mg5V4SeS12 → VS4 + 20 MgS + 3 V5S8 + 4 Se
200: F3, +109.9; 4 Mg5V4SeS12 → VS4 + 20 MgS + 3 V5S8 + 4 Se
300: F3, +107.6; 4 Mg5V4SeS12 → VS4 + 20 MgS + 3 V5S8 + 4 Se
450: F3, +104.0; 4 Mg5V4SeS12 → VS4 + 20 MgS + 3 V5S8 + 4 Se
600: F3, +100.1; 4 Mg5V4SeS12 → VS4 + 20 MgS + 3 V5S8 + 4 Se
750: F3, +98.4; 8 Mg5V4SeS12 → 2 VS4 + 40 MgS + 6 V5S8 + Se8 (gas)
900: F3, +98.8; 40 Mg5V4SeS12 → 200 MgS + 32 V5S8 + 3 S8 (gas) + 5 Se8 (gas)

In this potential, at 100, 200, 300, 450 and 600 K Mg5V4SeS12 is unstable, and would split into MgS, Se, V5S8 and VS4; at 750 K it is unstable, and would split into MgS, V5S8, VS4 and Se8 gas; at 900 K it is unstable, and would split into MgS, V5S8, S8 gas and Se8 gas. The products are the lowest mixture of the competing phases at each temperature, as ordered harmonic solids or ideal gases at 1 bar. There are no liquids, so a temperature at which a gas appears is rough. They form no solid solutions, which flatters a hot crystal. Nothing here says how fast it would split. Among the products at 0 K, V5S8 came from a known structure with an element swapped.

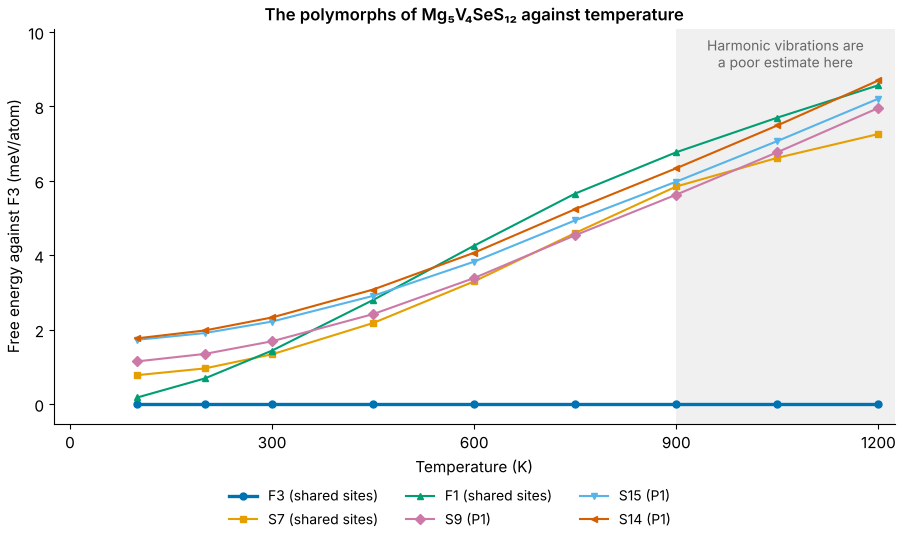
The free energies of the 6 polymorphs that come nearest to the lowest at some temperature up to 900 K, each with harmonic vibrations and any orderings of its own. The lowest is F3 from 100 to 900 K. The next is S7 at 300 K, 1.3 meV/atom higher, and S9 at 900 K, 5.6 meV/atom higher.

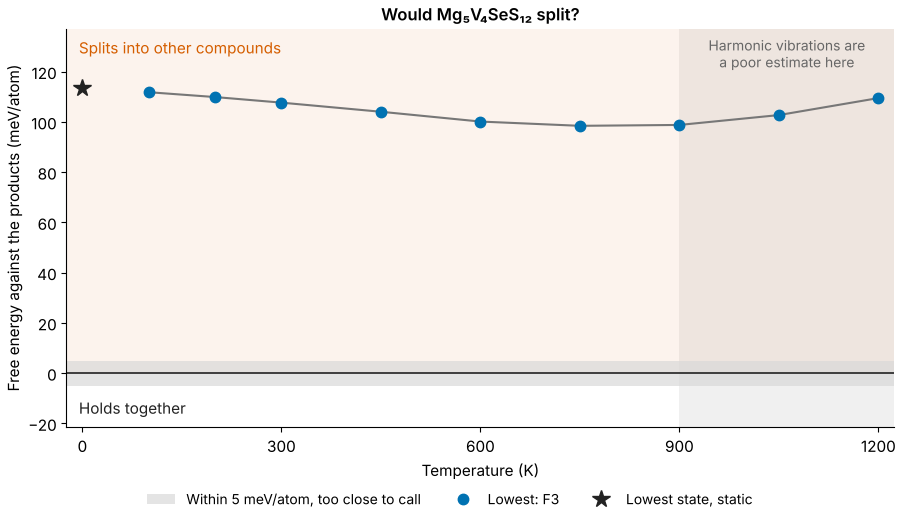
The free energy of the lowest polymorph against the lowest products at each temperature, in the learned potential with harmonic vibrations on both sides. It lies at +107.6 meV/atom at 300 K and +98.8 at 900 K. The products are MgS, Se, V5S8 and VS4 at 300 K, and MgS, V5S8, S8 gas and Se8 gas at 900 K. By 1200 K they are MgS, V5S8, S2 gas and Se2 gas. They form no solid solutions, and nothing is allowed to melt.
